# Photoelasticity: Sr2SnB12O21, polymorph F1

The nominal charges in Sr2SnB12O21 are Sr +2, Sn +2, B +3 and O -2.

The state of this polymorph that was run is F1-1.

The modes are from r²SCAN+rVV10, and the response to a field from r²SCAN, in our DFT code.

A strain changes the refractive indices. The photoelastic tensor p is the slope of the inverse of ε∞ against the strain.

The relaxed cell was strained in each of the six ways, in both senses, with the atoms held at their fractional places. The stress in GPa, positive in tension, and the forces in eV/Å are from r²SCAN+rVV10 on a mesh of 5×5×4 k-points. ε∞ is from r²SCAN on a mesh of 4×3×3. Shears are engineering strains, and tensors are listed as xx, yy, zz, yz, xz and xy. Our DFT code returned:

```
strain xx +1%
stress 4.0805 1.6193 1.2638 -0.1528 0.0054 -0.1994
ε∞ 3.289910 3.273262 3.297146 0.014394 -0.015908 -0.011827
B1 -0.04476 0.01301 0.00931
B2 0.02252 -0.03025 0.01894
B3 -0.00845 0.10603 -0.02889
B4 0.03105 -0.00920 0.00509
B5 -0.03474 0.02171 0.01248
B6 0.00411 -0.02848 0.01900
B7 -0.03804 0.08179 -0.03929
B8 0.01396 -0.02178 0.00124
B9 -0.03809 0.01160 -0.00415
B10 0.02487 -0.03412 -0.00226
B11 -0.01895 0.10250 -0.02935
B12 0.02885 -0.00334 0.00432
O1 0.01525 -0.01220 -0.06897
O2 0.02348 0.02332 -0.01835
O3 0.12132 -0.03409 0.03696
O4 -0.05255 -0.02307 0.04684
O5 -0.05836 -0.03680 -0.06205
O6 -0.16639 -0.02363 0.01561
O7 0.13453 0.01638 0.07027
O8 0.01579 -0.00607 -0.07381
O9 0.03347 0.00734 -0.02293
O10 0.11647 -0.04496 0.03532
O11 -0.02956 -0.02666 0.04715
O12 -0.07650 -0.03289 -0.05973
O13 0.11297 -0.04601 0.03414
O14 0.13184 0.00860 0.06791
O15 0.02739 0.00212 -0.05959
O16 -0.16903 -0.03186 0.01322
O17 0.00999 0.02766 -0.02015
O18 -0.02782 -0.02362 0.04739
O19 -0.05473 -0.03782 -0.05910
O20 -0.12529 -0.01236 0.00421
O21 0.14825 -0.00140 0.07741
Sr1 -0.00960 0.03145 -0.00589
Sr2 -0.00930 0.02763 -0.00184
Sn1 -0.05396 0.03946 -0.01049

strain xx -1%
stress -4.3172 -1.7147 -1.3337 0.1727 -0.0029 0.2319
ε∞ 3.279102 3.285071 3.306086 0.017251 -0.017069 -0.011556
B1 0.04202 -0.01232 -0.00895
B2 -0.03755 0.02974 -0.01277
B3 0.00579 -0.11739 0.03946
B4 -0.02430 0.00735 -0.00090
B5 0.02934 -0.02110 -0.01183
B6 -0.01811 0.02669 -0.01378
B7 0.03512 -0.09100 0.05045
B8 -0.00863 0.01998 0.00296
B9 0.03618 -0.01079 0.00323
B10 -0.03964 0.03302 0.01037
B11 0.01680 -0.11216 0.04223
B12 -0.02160 0.00138 -0.00129
O1 -0.01601 0.01324 0.07385
O2 -0.02123 -0.02442 0.01549
O3 -0.12201 0.03597 -0.04217
O4 0.06505 0.02561 -0.05939
O5 0.05458 0.03859 0.06261
O6 0.18274 0.02847 -0.01877
O7 -0.14808 -0.01413 -0.07653
O8 -0.01590 0.00734 0.07806
O9 -0.03238 -0.00788 0.01930
O10 -0.11673 0.04707 -0.03881
O11 0.04244 0.02914 -0.05918
O12 0.07284 0.03435 0.06054
O13 -0.11344 0.04804 -0.03743
O14 -0.14602 -0.00550 -0.07421
O15 -0.02830 -0.00144 0.06491
O16 0.18570 0.03880 -0.01548
O17 -0.00880 -0.02886 0.01756
O18 0.03959 0.02566 -0.05982
O19 0.05154 0.03976 0.05957
O20 0.14006 0.01672 -0.00647
O21 -0.16158 0.00360 -0.08325
Sr1 0.01165 -0.03284 0.00612
Sr2 0.01042 -0.02957 0.00279
Sn1 0.05846 -0.04112 0.01150

strain yy +1%
stress 1.6101 5.0541 1.0187 0.1333 -0.0493 0.3053
ε∞ 3.278890 3.285822 3.295894 0.016118 -0.016760 -0.012405
B1 -0.00280 0.04887 0.07230
B2 -0.06214 -0.10659 0.03886
B3 0.00545 -0.09277 -0.04194
B4 0.14228 -0.00361 -0.00070
B5 -0.01017 0.03070 0.06838
B6 -0.06722 -0.13221 0.04070
B7 0.00974 -0.07455 -0.04466
B8 0.11836 -0.03758 0.00244
B9 0.00681 0.04857 0.06328
B10 -0.06194 -0.09000 0.03959
B11 -0.00170 -0.07410 -0.03547
B12 0.13698 -0.01428 0.00197
O1 -0.03484 -0.15811 -0.06755
O2 0.03566 0.04488 0.01029
O3 0.02571 -0.14155 -0.04633
O4 0.00942 -0.08529 -0.00620
O5 -0.07742 0.13885 -0.04555
O6 0.05285 0.19231 0.01085
O7 -0.05446 0.14401 0.07524
O8 -0.04055 -0.15493 -0.08094
O9 0.04204 0.05376 0.00679
O10 0.01790 -0.15219 -0.04335
O11 0.00604 -0.08625 -0.00153
O12 -0.06261 0.14134 -0.03661
O13 0.01794 -0.16201 -0.04386
O14 -0.05421 0.15966 0.07766
O15 -0.01862 -0.12608 -0.05381
O16 0.05670 0.21124 -0.00107
O17 0.03046 0.05075 0.00774
O18 0.00534 -0.08221 -0.00158
O19 -0.07225 0.12647 -0.04982
O20 0.03941 0.13863 0.01557
O21 -0.04792 0.15319 0.08305
Sr1 -0.02203 0.02513 0.00145
Sr2 -0.01954 0.02534 0.00187
Sn1 -0.04873 0.04062 -0.01713

strain yy -1%
stress -1.7245 -5.3566 -1.0831 -0.1643 0.0546 -0.3317
ε∞ 3.289766 3.273247 3.307268 0.015578 -0.016167 -0.010859
B1 -0.00165 -0.05445 -0.07808
B2 0.07081 0.12829 -0.03989
B3 -0.00802 0.12182 0.04351
B4 -0.15604 -0.00113 0.00426
B5 0.00464 -0.03486 -0.07389
B6 0.07595 0.15464 -0.04363
B7 -0.01339 0.10177 0.04678
B8 -0.13283 0.03356 0.00047
B9 -0.01069 -0.05336 -0.06931
B10 0.06988 0.11002 -0.03888
B11 -0.00018 0.10202 0.03820
B12 -0.15058 0.01084 0.00053
O1 0.04035 0.17387 0.07315
O2 -0.03517 -0.04269 -0.01518
O3 -0.02502 0.14091 0.04818
O4 -0.00965 0.08668 0.00823
O5 0.08403 -0.16319 0.04803
O6 -0.06192 -0.21625 -0.01049
O7 0.06114 -0.15511 -0.08221
O8 0.04657 0.17087 0.08664
O9 -0.04234 -0.05240 -0.01220
O10 -0.01650 0.15162 0.04727
O11 -0.00505 0.08735 0.00411
O12 0.06985 -0.16447 0.03825
O13 -0.01728 0.16186 0.04779
O14 0.06070 -0.17213 -0.08487
O15 0.02341 0.14113 0.05850
O16 -0.06639 -0.23572 0.00306
O17 -0.03073 -0.04862 -0.01239
O18 -0.00488 0.08305 0.00324
O19 0.07856 -0.14997 0.05262
O20 -0.04838 -0.15784 -0.01517
O21 0.05401 -0.16552 -0.08976
Sr1 0.02397 -0.02458 -0.00278
Sr2 0.02064 -0.02546 -0.00232
Sn1 0.05216 -0.04263 0.01821

strain zz +1%
stress 1.2506 1.0214 4.6916 0.2301 0.1983 0.0400
ε∞ 3.281013 3.273548 3.308470 0.016379 -0.016492 -0.011931
B1 -0.04795 -0.00544 -0.07623
B2 0.06090 0.08111 0.09371
B3 -0.00932 -0.00514 -0.03757
B4 -0.00151 -0.00454 0.00449
B5 -0.05967 -0.01739 -0.08194
B6 0.05911 0.08467 0.07712
B7 -0.00927 0.00060 -0.02724
B8 -0.00448 0.01121 0.01180
B9 -0.05058 0.00657 -0.06561
B10 0.05695 0.08973 0.10452
B11 -0.00065 -0.00940 -0.03358
B12 0.00570 -0.00401 -0.00395
O1 0.02238 0.05870 -0.11003
O2 0.04815 0.02237 0.02079
O3 0.06170 -0.13782 -0.08485
O4 -0.01269 -0.01223 -0.00301
O5 -0.04552 -0.01732 -0.06339
O6 -0.05577 0.01033 0.09392
O7 -0.00395 0.02718 0.17930
O8 0.03216 0.06934 -0.11468
O9 0.04662 0.02134 0.00974
O10 0.06092 -0.13959 -0.06298
O11 -0.00686 -0.00282 0.03577
O12 -0.03946 -0.01394 -0.04858
O13 0.05652 -0.12774 -0.03990
O14 0.00573 0.02523 0.17342
O15 0.01886 0.03761 -0.09269
O16 -0.06131 0.00330 0.07332
O17 0.04632 0.02391 0.02442
O18 -0.01435 -0.01399 -0.01114
O19 -0.04650 -0.01348 -0.06853
O20 -0.04752 0.01313 0.08726
O21 0.00462 0.01709 0.18471
Sr1 -0.01930 -0.03224 -0.04237
Sr2 -0.02110 -0.02842 -0.04184
Sn1 -0.02892 -0.01791 -0.06423

strain zz -1%
stress -1.3477 -1.0805 -4.9903 -0.2380 -0.2275 -0.0366
ε∞ 3.287593 3.284825 3.295041 0.015259 -0.016519 -0.011438
B1 0.05448 0.00326 0.08010
B2 -0.06346 -0.09224 -0.10703
B3 0.01030 0.00132 0.02363
B4 0.00964 0.00777 -0.01437
B5 0.06560 0.01595 0.08676
B6 -0.06192 -0.09629 -0.08951
B7 0.00961 -0.00488 0.01165
B8 0.01135 -0.00809 -0.02333
B9 0.05778 -0.01050 0.06791
B10 -0.05827 -0.10193 -0.11846
B11 0.00123 0.00558 0.02012
B12 0.00266 0.00726 -0.00595
O1 -0.02792 -0.06594 0.10967
O2 -0.05612 -0.02467 -0.00885
O3 -0.06594 0.15282 0.09479
O4 0.01101 0.01759 0.01676
O5 0.04771 0.02014 0.06334
O6 0.05822 -0.01011 -0.09403
O7 0.00279 -0.02684 -0.18190
O8 -0.03735 -0.07679 0.11376
O9 -0.05502 -0.02398 0.00259
O10 -0.06429 0.15507 0.07179
O11 0.00600 0.00689 -0.02436
O12 0.04154 0.01587 0.04838
O13 -0.06008 0.14216 0.04660
O14 -0.00755 -0.02440 -0.17609
O15 -0.02422 -0.04379 0.09088
O16 0.06352 -0.00198 -0.07333
O17 -0.05501 -0.02605 -0.01273
O18 0.01354 0.01891 0.02473
O19 0.04959 0.01716 0.06912
O20 0.04924 -0.01228 -0.08672
O21 -0.00629 -0.01699 -0.18652
Sr1 0.02208 0.03332 0.04496
Sr2 0.02343 0.02840 0.04486
Sn1 0.03213 0.01832 0.07076

strain yz +2%
stress -0.3640 0.2280 0.4005 3.0386 -0.2414 -0.0158
ε∞ 3.283779 3.281699 3.304932 0.030211 -0.018508 -0.011334
B1 0.10305 0.14546 0.05250
B2 0.05201 0.09714 0.12770
B3 0.00170 -0.09232 0.01270
B4 0.01756 -0.01563 -0.06635
B5 0.11094 0.14155 0.02428
B6 0.06466 0.09658 0.12015
B7 0.03648 -0.08425 0.03097
B8 0.01939 -0.00566 -0.06311
B9 0.08459 0.09013 0.07830
B10 0.03876 0.07255 0.13570
B11 0.00265 -0.06499 0.03305
B12 0.00633 -0.01858 -0.05724
O1 -0.02990 -0.19827 0.08854
O2 -0.03852 0.03687 0.09692
O3 -0.01396 -0.07206 -0.41604
O4 0.03936 -0.02740 -0.03030
O5 -0.03855 -0.14623 -0.06719
O6 0.06590 0.05861 0.08365
O7 -0.15641 0.22387 0.10008
O8 -0.05185 -0.23600 0.10621
O9 -0.01271 0.02486 0.10281
O10 -0.02189 -0.07711 -0.42060
O11 0.02529 -0.02379 -0.00078
O12 -0.03515 -0.12519 -0.06410
O13 -0.02535 -0.06373 -0.39667
O14 -0.14802 0.24056 0.09787
O15 -0.01356 -0.17022 0.05540
O16 0.05887 0.03279 0.08328
O17 -0.02552 0.03468 0.10225
O18 0.04520 -0.02714 -0.01384
O19 -0.03758 -0.15467 -0.06018
O20 0.05599 0.07347 0.09590
O21 -0.16592 0.24763 0.09009
Sr1 -0.00560 0.00530 -0.03459
Sr2 -0.00136 -0.00158 -0.02021
Sn1 -0.00688 -0.01726 -0.00720

strain yz -2%
stress 0.2863 -0.3667 -0.5349 -3.0682 0.2468 0.0150
ε∞ 3.285497 3.277587 3.299288 0.001475 -0.014322 -0.011907
B1 -0.10352 -0.15405 -0.06214
B2 -0.04886 -0.11495 -0.14193
B3 -0.00033 0.09254 -0.02008
B4 -0.02041 0.02204 0.06224
B5 -0.11026 -0.14617 -0.03185
B6 -0.06177 -0.11572 -0.13359
B7 -0.03390 0.08526 -0.03764
B8 -0.02382 0.01072 0.05776
B9 -0.08498 -0.10207 -0.08826
B10 -0.03395 -0.08908 -0.14773
B11 -0.00084 0.06635 -0.03806
B12 -0.00795 0.02415 0.05191
O1 0.02784 0.19268 -0.07829
O2 0.03113 -0.03923 -0.09646
O3 0.01207 0.08797 0.42551
O4 -0.04108 0.03639 0.03633
O5 0.04489 0.16222 0.07067
O6 -0.06625 -0.06525 -0.08378
O7 0.16140 -0.22800 -0.09982
O8 0.04891 0.22916 -0.09513
O9 0.00434 -0.02914 -0.10218
O10 0.02029 0.09511 0.43172
O11 -0.02612 0.03194 0.00619
O12 0.04065 0.13762 0.06460
O13 0.02375 0.08135 0.40586
O14 0.15245 -0.24530 -0.09679
O15 0.01221 0.16539 -0.04578
O16 -0.06010 -0.04013 -0.08255
O17 0.01776 -0.03847 -0.10072
O18 -0.04631 0.03497 0.01857
O19 0.04365 0.17070 0.06408
O20 -0.05720 -0.07993 -0.09575
O21 0.16975 -0.25400 -0.08974
Sr1 0.00599 -0.00383 0.03763
Sr2 0.00137 0.00164 0.02427
Sn1 0.00917 0.01712 0.01090

strain xz +2%
stress -0.0790 -0.1349 0.2926 -0.2437 3.7084 -0.1877
ε∞ 3.286130 3.279117 3.302204 0.013959 0.000534 -0.013014
B1 0.00231 0.08599 -0.09343
B2 0.05494 -0.00292 0.10507
B3 -0.09528 -0.01910 -0.00644
B4 0.04202 0.05761 0.03054
B5 0.01841 0.09981 -0.13610
B6 0.06938 0.01898 0.09144
B7 -0.08127 0.02794 -0.03896
B8 0.02742 0.07970 0.00143
B9 -0.03752 0.07086 -0.08664
B10 0.03047 -0.00342 0.09348
B11 -0.08996 -0.00864 -0.00883
B12 0.03255 0.06405 0.03572
O1 -0.19905 -0.06097 0.05312
O2 -0.05550 -0.02225 0.10301
O3 0.01487 0.01845 0.19728
O4 0.06785 0.02056 -0.07443
O5 -0.10867 -0.04492 -0.12536
O6 0.08462 0.10015 -0.11116
O7 0.24560 -0.15503 -0.02397
O8 -0.22549 -0.07911 0.08974
O9 -0.06930 0.00083 0.11063
O10 0.01377 0.01308 0.20297
O11 0.08487 0.01536 -0.06005
O12 -0.12560 -0.05111 -0.10752
O13 0.01362 0.00652 0.18714
O14 0.23998 -0.14524 -0.02148
O15 -0.18262 -0.05580 0.03503
O16 0.07585 0.08651 -0.12293
O17 -0.05528 -0.01189 0.08387
O18 0.06487 0.03347 -0.06681
O19 -0.10182 -0.04300 -0.13065
O20 0.04345 0.09472 -0.08622
O21 0.24665 -0.15365 0.00359
Sr1 -0.02090 -0.00917 -0.04241
Sr2 -0.02148 -0.01100 -0.04456
Sn1 -0.00377 -0.01734 -0.03614

strain xz -2%
stress -0.0959 0.0729 -0.5584 0.2455 -3.6917 0.2069
ε∞ 3.283733 3.279959 3.301978 0.017629 -0.033340 -0.010509
B1 0.01067 -0.08337 0.10922
B2 -0.06094 -0.00277 -0.09282
B3 0.10177 0.00481 0.00858
B4 -0.02335 -0.05783 -0.02523
B5 -0.00714 -0.09639 0.15140
B6 -0.07401 -0.02562 -0.07922
B7 0.08894 -0.04299 0.04447
B8 -0.00879 -0.07988 0.00515
B9 0.04974 -0.06901 0.10126
B10 -0.03534 -0.00341 -0.07779
B11 0.09543 -0.00634 0.01597
B12 -0.01258 -0.06429 -0.03105
O1 0.18774 0.05784 -0.04659
O2 0.05322 0.02417 -0.10659
O3 -0.02948 -0.01528 -0.21243
O4 -0.07274 -0.02450 0.06242
O5 0.11043 0.05173 0.12990
O6 -0.07470 -0.09345 0.10120
O7 -0.25324 0.15940 0.00917
O8 0.21414 0.07527 -0.08328
O9 0.06681 0.00233 -0.11526
O10 -0.02829 -0.00755 -0.21417
O11 -0.09171 -0.01950 0.04835
O12 0.12634 0.05724 0.11332
O13 -0.02603 -0.00124 -0.19965
O14 -0.24768 0.14947 0.00764
O15 0.17142 0.05280 -0.02911
O16 -0.06911 -0.08057 0.11319
O17 0.05306 0.01337 -0.08686
O18 -0.07075 -0.03753 0.05398
O19 0.10363 0.04905 0.13492
O20 -0.03650 -0.08637 0.07749
O21 -0.25488 0.15858 -0.01728
Sr1 0.01809 0.01213 0.04329
Sr2 0.01851 0.01265 0.04624
Sn1 0.00728 0.01705 0.04015

strain xy +2%
stress -0.5296 0.5114 0.0437 0.0109 -0.1932 4.0736
ε∞ 3.282968 3.276649 3.299754 0.016376 -0.017522 0.001885
B1 0.00714 0.00659 0.08434
B2 -0.02472 -0.08687 0.05474
B3 0.17980 -0.02021 -0.01249
B4 0.01418 0.32942 0.00721
B5 -0.01756 -0.03022 0.10353
B6 -0.01800 -0.10876 0.06696
B7 0.12996 -0.05798 0.03019
B8 -0.03026 0.26669 0.00683
B9 0.00124 0.02059 0.08226
B10 0.00588 -0.04896 0.05782
B11 0.17467 -0.03482 -0.00847
B12 0.00387 0.30503 0.00256
O1 -0.09095 -0.06447 -0.00642
O2 0.06484 0.04674 -0.05251
O3 -0.14054 0.04911 -0.02642
O4 -0.10654 0.00548 0.03958
O5 -0.01557 -0.18062 -0.04722
O6 -0.00531 0.05952 0.06277
O7 0.09569 -0.06016 -0.10909
O8 -0.06827 -0.08185 -0.02705
O9 0.04853 0.05448 -0.03021
O10 -0.14388 0.05909 -0.03698
O11 -0.09023 0.00904 0.03502
O12 0.00469 -0.14113 -0.05243
O13 -0.15332 0.05457 -0.03254
O14 0.08183 -0.05218 -0.10009
O15 -0.06219 -0.02331 0.00794
O16 -0.01979 0.06561 0.06255
O17 0.08305 0.02847 -0.03940
O18 -0.09001 0.01951 0.04314
O19 -0.01519 -0.16871 -0.05041
O20 0.01447 0.02550 0.04142
O21 0.06459 -0.04217 -0.10719
Sr1 0.03970 -0.06627 -0.01022
Sr2 0.03623 -0.06018 -0.01574
Sn1 0.04194 -0.07657 -0.02398

strain xy -2%
stress 0.3332 -0.7618 -0.1096 0.0421 0.2020 -4.0585
ε∞ 3.286732 3.282582 3.303941 0.015430 -0.015341 -0.025044
B1 -0.01490 0.00266 -0.09093
B2 0.03585 0.09433 -0.05101
B3 -0.18577 0.00440 0.02530
B4 -0.03903 -0.33289 -0.00336
B5 0.00847 0.03849 -0.11069
B6 0.02859 0.11486 -0.06338
B7 -0.13066 0.04428 -0.01745
B8 0.00643 -0.26541 -0.00253
B9 -0.00800 -0.01083 -0.08728
B10 0.00638 0.05461 -0.05123
B11 -0.17839 0.02122 0.02283
B12 -0.02630 -0.30713 0.00020
O1 0.09882 0.07044 0.01151
O2 -0.05777 -0.05647 0.05129
O3 0.13399 -0.04961 0.02211
O4 0.10864 -0.00013 -0.04768
O5 0.02272 0.18795 0.05480
O6 -0.00126 -0.05486 -0.06716
O7 -0.08351 0.05358 0.09759
O8 0.07844 0.08898 0.03210
O9 -0.04295 -0.06368 0.02909
O10 0.13752 -0.05893 0.03477
O11 0.09268 -0.00421 -0.04330
O12 0.00238 0.14656 0.06054
O13 0.14614 -0.05408 0.03022
O14 -0.07160 0.04716 0.09010
O15 0.06884 0.02551 -0.00530
O16 0.01714 -0.05833 -0.06620
O17 -0.07559 -0.03978 0.03883
O18 0.09180 -0.01529 -0.05221
O19 0.02228 0.17626 0.05816
O20 -0.02475 -0.01573 -0.04442
O21 -0.05777 0.03479 0.09620
Sr1 -0.03897 0.05974 0.00880
Sr2 -0.03611 0.05339 0.01480
Sn1 -0.03381 0.06816 0.02488
```

For the strain xx, ε∞ xx has the slope (3.289910 − 3.279102)/0.02 = 0.5404. The slope of the inverse is −ε∞⁻¹ (slope) ε∞⁻¹. Here and for the indices, ε∞ is the unstrained one of the permittivity's run, from a mesh of 4×3×3, whose xx, yy, zz, yz, xz and xy are 3.2842, 3.2804, 3.3017, 0.0162, -0.0164, -0.0116. With the light's pairs xx, yy, zz, yz, xz and xy as rows and the strains as columns, and averaged over the symmetry, p with the atoms held is:

```
-0.050   0.050   0.031   0.004  -0.006   0.008
 0.055  -0.058   0.052  -0.009   0.002   0.013
 0.041   0.052  -0.062  -0.012  -0.001   0.010
 0.013  -0.002  -0.005  -0.066   0.008  -0.003
-0.005   0.003   0.000   0.009  -0.078   0.005
 0.001   0.007   0.003  -0.002   0.006  -0.062
```

The strain's forces shift the atoms by the inverse of the force constants times those forces, and the Raman tensors turn the shifts into a further change of ε∞, 4π/V times their product. That adds:

```
 0.124   0.091   0.039   0.025  -0.016  -0.020
 0.052   0.073   0.054   0.003   0.004  -0.021
 0.033   0.042   0.114   0.016   0.006  -0.014
 0.019   0.003   0.009   0.013  -0.009   0.000
-0.003   0.001   0.011  -0.004   0.009   0.010
-0.011  -0.008  -0.010  -0.002   0.011   0.019
```

So the whole tensor is:

```
 0.074   0.141   0.070   0.029  -0.023  -0.011
 0.106   0.014   0.107  -0.006   0.006  -0.007
 0.073   0.094   0.052   0.003   0.005  -0.004
 0.032   0.001   0.004  -0.053   0.000  -0.002
-0.008   0.004   0.010   0.006  -0.069   0.015
-0.010  -0.001  -0.007  -0.003   0.017  -0.044
```

The strain xz was repeated from a mesh of 5×5×4, which returned these values of ε∞ for its two senses:

```
3.286403 3.280755 3.302620 0.014285 0.000597 -0.012902
3.284007 3.281642 3.302405 0.017962 -0.033266 -0.010396
```

Its largest entry is p₁₂ = 0.141. The tests of the frequencies move the ions' part by up to 0.0094, and the Raman tensors' error by up to 0.0004. That repeat moves its column by up to 0.0001. In quadrature, and rounded up, that is ±0.010. The cutoff and the size of the strains weren't tested.

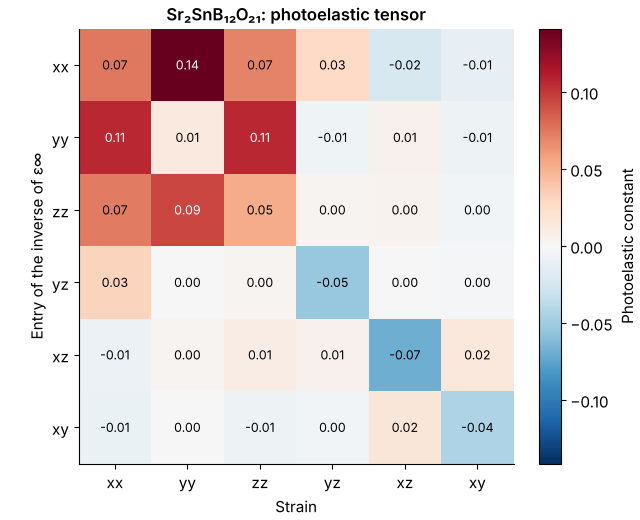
The photoelastic constants of polymorph F1 of Sr2SnB12O21, with the atoms free: the change of each entry of the inverse of ε∞ for each strain.

The same stresses and forces give the elastic constants in GPa, with the atoms free:

```
325.3  119.1   73.6  -21.0    3.3   -8.3
119.1  384.4   56.8   -6.0   -2.3   43.9
 73.6   56.8  346.6   -5.6   27.3   16.0
-21.0   -6.0   -5.6  107.0   -3.3    1.8
  3.3   -2.3   27.3   -3.3  139.2  -16.6
 -8.3   43.9   16.0    1.8  -16.6  161.0
```

Their inverse gives the strains for a pressure of 1 GPa as -0.1950, -0.1744, -0.2267, -0.0594, 0.0528, 0.0662%. Through p, ε∞ then changes by 0.00631, 0.00509 and 0.00467 along x, y and z, and over 2n that is 0.00174, 0.00140 and 0.00128 in the index for each GPa.

Sound bends light in proportion to n⁶p²/ρv³. The density ρ is 4164 kg/m³, and the speed v of a compression along each axis, taken as √(C/ρ) with that axis's own constant, is 8838, 9607 and 9123 m/s. With the light's polarisation as rows and the sound's direction as columns, the figures in 10⁻¹⁵ s³/kg are:

```
0.07  0.19  0.05
0.14  0.00  0.13
0.07  0.09  0.03
```

That leaves out the coupling to shear waves along an axis of low symmetry.

The error bars are numerical, and rounded up. They leave out the functional's own error, which is usually the larger, and all effects of temperature.

These are this log's own runs. The modes and the unstrained crystal's tensors are from those of the earlier logs, whose wall times name their builds.

```
Our DFT code, r²SCAN+rVV10, the stress and forces of a strained cell: 36 atoms (P1 at rest), 5×5×4 k-points, 500 eV, 10 s (median of 12 runs) on one NVIDIA H100 GPU
Our DFT code, r²SCAN, ε∞ of a strained cell: 36 atoms (P1 at rest), 4×3×3 k-points, 500 eV, 33 s (median of 12 runs) on one NVIDIA H100 GPU; the unmoved cell's ε∞ took 4 s, but in a newer build
Our DFT code, r²SCAN, ε∞ of a strained cell, from a finer mesh: 36 atoms (P1 at rest), 5×5×4 k-points, 500 eV, 80 s (median of 2 runs) on one NVIDIA H100 GPU
```
